# Absorption with the atoms in motion: Mg5Sn4O2F14, polymorph F1

The nominal charges in Mg5Sn4O2F14 are Mg +2, Sn +2, O -2 and F -1.

## Absorption with the atoms in motion, of Mg5Sn4O2F14 in polymorph F1

Structure: F1-1 (P1), 50 atoms, which stands for 87% of the polymorph's weight at 300 K; these results are for that ordering alone

Displacing a supercell's atoms lets light drive transitions that the static crystal forbids, by momentum or by symmetry, and it shifts and smears the allowed ones. So the independent-particle spectrum of the main supercell of 150 atoms, from the calculation of the gap against temperature, is compared at rest and as displaced for 300 K. Each is VASP's, in r²SCAN+rVV10 at the held density, on a 3×2×2 mesh of 6 distinct wave vectors, with Gaussians of 0.1 eV. It is used up to 6.49 eV, within which the empty bands cover every transition. The density comes from one wave vector and the mesh need not have the crystal's symmetry, so directions that should be alike can differ a little.

### At rest

The least gap on the mesh is 2.4856 eV. VASP printed these diagonal components:

```
  frequency dependent IMAGINARY DIELECTRIC FUNCTION (independent particle, no local field effects) density-density
     E(ev)      X         Y         Z
    1.500000    0.000000    0.000000    0.000000
    1.600000    0.000000    0.000000    0.000000
    1.700000    0.000000    0.000000    0.000000
    1.800000    0.000000    0.000000    0.000000
    1.900000    0.000000    0.000000    0.000000
    2.000000    0.000000    0.000000    0.000000
    2.100000    0.000000    0.000000    0.000000
    2.200000    0.000152    0.000012    0.000014
    2.300000    0.019688    0.001420    0.001839
    2.400000    0.374272    0.022289    0.034564
    2.500000    1.068744    0.050477    0.097289
    2.600000    0.491520    0.049873    0.042591
    2.700000    0.235142    0.095218    0.012872
    2.800000    0.753181    0.098712    0.037223
    2.900000    2.900581    0.049765    0.034130
    3.000000    5.106192    0.052950    0.018454
    3.100000    3.665129    0.098059    0.031267
    3.200000    2.019194    0.169824    0.085977
    3.300000    2.141631    0.176133    0.156331
    3.400000    3.170016    0.123560    0.169236
    3.500000    4.246667    0.287444    0.297246
    3.600000    3.060235    0.522715    0.318818
    3.700000    2.213859    0.670962    0.428361
    3.800000    2.156380    0.879328    0.770550
    3.900000    2.544792    1.114062    0.998812
    4.000000    3.721943    1.293317    1.362344
    4.100000    3.461624    1.219364    1.534168
    4.200000    2.598071    1.474593    1.632652
    4.300000    2.707172    1.611761    2.534214
    4.400000    2.595811    1.405673    2.674442
    4.500000    2.427383    1.393691    1.826066
    4.600000    2.859733    1.747006    1.972803
    4.700000    3.211090    1.805499    2.200610
    4.800000    2.948323    1.880392    1.748457
    4.900000    2.598415    1.924956    1.616722
    5.000000    1.783691    1.828086    1.592504
    5.100000    1.637108    2.036891    1.423120
    5.200000    2.438519    2.731590    1.409855
    5.300000    2.331548    3.355897    1.493817
    5.400000    2.191263    3.544011    1.982813
    5.500000    2.318786    4.121998    2.574668
    5.600000    2.176858    4.134507    2.500921
    5.700000    2.281060    3.815420    2.567036
    5.800000    2.196778    3.593503    2.936902
    5.900000    1.846057    3.016720    2.818037
    6.000000    1.979271    2.640999    2.822295
    6.100000    1.701024    2.460959    3.190018
    6.200000    1.402446    2.089136    3.281452
    6.300000    1.405930    2.037717    3.203105
    6.400000    1.470817    1.842900    3.248579
```

### At 300 K, pattern 1, forward

The least gap on the mesh is 2.1897 eV. VASP printed these diagonal components:

```
  frequency dependent IMAGINARY DIELECTRIC FUNCTION (independent particle, no local field effects) density-density
     E(ev)      X         Y         Z
    1.500000    0.000000    0.000000    0.000000
    1.600000    0.000000    0.000000    0.000000
    1.700000    0.000000    0.000000    0.000000
    1.800000    0.000000    0.000000    0.000000
    1.900000    0.000005    0.000001    0.000002
    2.000000    0.001345    0.000346    0.000518
    2.100000    0.049024    0.016412    0.019535
    2.200000    0.264848    0.112544    0.106537
    2.300000    0.252476    0.119089    0.091220
    2.400000    0.078748    0.033769    0.019186
    2.500000    0.101050    0.048284    0.025710
    2.600000    0.186028    0.094376    0.052057
    2.700000    0.154420    0.085101    0.031198
    2.800000    0.281197    0.092974    0.022035
    2.900000    1.031821    0.149110    0.041901
    3.000000    2.068962    0.180176    0.056900
    3.100000    3.363276    0.137702    0.065329
    3.200000    3.986642    0.150079    0.121146
    3.300000    3.803999    0.270789    0.189272
    3.400000    3.687517    0.421734    0.219595
    3.500000    3.174579    0.720626    0.334085
    3.600000    2.813070    0.959066    0.520734
    3.700000    2.298009    1.127510    0.806343
    3.800000    2.228564    1.358259    1.048051
    3.900000    2.933211    1.476214    1.137729
    4.000000    3.408451    1.437526    1.294723
    4.100000    2.936467    1.495936    1.600667
    4.200000    2.738374    1.682172    2.127844
    4.300000    2.889167    1.857461    2.556159
    4.400000    2.857266    1.928134    2.395112
    4.500000    2.480967    1.935900    2.366528
    4.600000    2.318773    1.827046    2.301140
    4.700000    2.442534    1.829162    1.841034
    4.800000    2.503421    2.337253    1.620921
    4.900000    2.610720    3.023535    1.473763
    5.000000    2.520661    3.002651    1.391765
    5.100000    2.347968    3.063891    1.541660
    5.200000    2.197950    3.345110    1.647240
    5.300000    2.174836    3.358420    1.701866
    5.400000    2.074080    2.901213    1.847294
    5.500000    2.034681    2.713928    2.236725
    5.600000    2.114756    2.845841    2.670719
    5.700000    2.029144    2.729842    2.802255
    5.800000    1.908389    2.527322    3.005810
    5.900000    1.850591    2.407534    3.238940
    6.000000    1.726061    2.305657    3.404075
    6.100000    1.661163    2.075292    3.481865
    6.200000    1.599041    1.914054    3.197477
    6.300000    1.559124    1.835411    3.010172
    6.400000    1.516955    1.810873    2.970153
```

### At 300 K, pattern 1, reversed

The least gap on the mesh is 2.4335 eV. VASP printed these diagonal components:

```
  frequency dependent IMAGINARY DIELECTRIC FUNCTION (independent particle, no local field effects) density-density
     E(ev)      X         Y         Z
    1.500000    0.000000    0.000000    0.000000
    1.600000    0.000000    0.000000    0.000000
    1.700000    0.000000    0.000000    0.000000
    1.800000    0.000000    0.000000    0.000000
    1.900000    0.000000    0.000000    0.000000
    2.000000    0.000000    0.000000    0.000000
    2.100000    0.000020    0.000000    0.000000
    2.200000    0.006288    0.000124    0.000103
    2.300000    0.283209    0.005036    0.004722
    2.400000    1.919652    0.028543    0.032902
    2.500000    2.149424    0.030119    0.037767
    2.600000    1.788716    0.048463    0.019586
    2.700000    4.051664    0.068839    0.029130
    2.800000    4.399051    0.104579    0.050552
    2.900000    2.799155    0.125647    0.054981
    3.000000    1.729002    0.164570    0.067400
    3.100000    2.066579    0.323196    0.154335
    3.200000    2.402857    0.362574    0.162118
    3.300000    2.558270    0.375681    0.179916
    3.400000    3.299973    0.529069    0.316815
    3.500000    3.172875    0.726368    0.478746
    3.600000    3.214136    0.941945    0.724955
    3.700000    3.162117    0.988295    0.927331
    3.800000    3.249922    0.935807    1.105371
    3.900000    3.608451    0.902053    1.187956
    4.000000    3.464583    1.065823    1.548731
    4.100000    2.923620    1.196972    1.912077
    4.200000    2.709313    1.312901    2.000059
    4.300000    2.773675    1.358319    1.858301
    4.400000    2.895458    1.537758    2.002170
    4.500000    2.811350    1.670975    2.001604
    4.600000    2.674291    1.599547    1.952608
    4.700000    2.582909    1.734656    1.792706
    4.800000    2.531201    1.886549    1.524146
    4.900000    2.482026    1.957173    1.527220
    5.000000    2.364251    2.147317    1.795359
    5.100000    2.210932    2.301825    1.970502
    5.200000    2.125949    2.424724    1.910641
    5.300000    2.132065    2.945354    1.945934
    5.400000    2.163395    3.304457    2.051121
    5.500000    2.053279    3.406340    2.225864
    5.600000    1.955145    3.656891    2.504324
    5.700000    1.911089    3.987093    2.818811
    5.800000    1.828968    3.845732    2.966731
    5.900000    1.792194    3.686433    2.923839
    6.000000    1.733333    3.075407    3.032493
    6.100000    1.666543    2.448159    3.293107
    6.200000    1.627734    2.317529    3.249260
    6.300000    1.614029    2.395989    3.121935
    6.400000    1.649650    2.249386    2.910142
```

### At 300 K, pattern 2, forward

The least gap on the mesh is 2.2356 eV. VASP printed these diagonal components:

```
  frequency dependent IMAGINARY DIELECTRIC FUNCTION (independent particle, no local field effects) density-density
     E(ev)      X         Y         Z
    1.500000    0.000000    0.000000    0.000000
    1.600000    0.000000    0.000000    0.000000
    1.700000    0.000000    0.000000    0.000000
    1.800000    0.000000    0.000000    0.000000
    1.900000    0.000001    0.000001    0.000000
    2.000000    0.000475    0.000175    0.000168
    2.100000    0.026158    0.008071    0.008214
    2.200000    0.218873    0.057654    0.059409
    2.300000    0.303894    0.079413    0.068143
    2.400000    0.374689    0.039233    0.024352
    2.500000    1.909864    0.040220    0.025286
    2.600000    3.773459    0.073669    0.033850
    2.700000    2.268375    0.086314    0.031944
    2.800000    0.918337    0.108564    0.031683
    2.900000    2.202819    0.136273    0.052454
    3.000000    3.303229    0.163001    0.076754
    3.100000    2.616947    0.189108    0.110264
    3.200000    2.343439    0.330042    0.186368
    3.300000    3.552641    0.555570    0.299054
    3.400000    3.702388    0.540948    0.410355
    3.500000    2.813943    0.615465    0.565146
    3.600000    2.777950    0.913485    0.779839
    3.700000    2.747439    1.126030    0.965501
    3.800000    2.424476    1.161664    1.000738
    3.900000    2.776747    1.357817    1.097742
    4.000000    3.142554    1.778236    1.771756
    4.100000    2.968056    1.684023    1.938463
    4.200000    2.734272    1.509585    1.722820
    4.300000    2.941218    1.563542    1.739681
    4.400000    2.793052    1.701956    1.695880
    4.500000    2.465132    1.822761    1.468424
    4.600000    2.393975    2.009458    1.495549
    4.700000    2.469202    2.130896    1.631180
    4.800000    2.372269    2.176781    1.711693
    4.900000    2.243261    2.302906    1.627908
    5.000000    2.048704    2.756222    1.594017
    5.100000    2.128104    3.256046    1.616292
    5.200000    2.112217    3.432657    1.887872
    5.300000    1.830567    3.586288    2.416782
    5.400000    1.943058    3.740727    2.586724
    5.500000    1.997753    3.305710    2.304872
    5.600000    2.040987    2.770881    2.291395
    5.700000    2.036760    2.465403    2.523230
    5.800000    1.747512    2.333192    2.472967
    5.900000    1.595066    2.282332    2.545134
    6.000000    1.619997    2.266904    2.801498
    6.100000    1.635481    2.191679    2.865249
    6.200000    1.571585    1.947652    2.899528
    6.300000    1.549573    2.053209    3.002202
    6.400000    1.609342    2.215079    2.940299
```

### At 300 K, pattern 2, reversed

The least gap on the mesh is 2.3516 eV. VASP printed these diagonal components:

```
  frequency dependent IMAGINARY DIELECTRIC FUNCTION (independent particle, no local field effects) density-density
     E(ev)      X         Y         Z
    1.500000    0.000000    0.000000    0.000000
    1.600000    0.000000    0.000000    0.000000
    1.700000    0.000000    0.000000    0.000000
    1.800000    0.000000    0.000000    0.000000
    1.900000    0.000000    0.000000    0.000000
    2.000000    0.000000    0.000000    0.000000
    2.100000    0.000261    0.000002    0.000018
    2.200000    0.029947    0.000399    0.002085
    2.300000    0.493112    0.010346    0.034324
    2.400000    1.198144    0.046075    0.086756
    2.500000    0.487290    0.044284    0.043100
    2.600000    0.296330    0.049615    0.037928
    2.700000    0.484471    0.098018    0.067192
    2.800000    0.494009    0.137991    0.076207
    2.900000    1.191598    0.206571    0.075173
    3.000000    3.649327    0.359000    0.078646
    3.100000    4.034520    0.508479    0.153994
    3.200000    3.394780    0.377797    0.197682
    3.300000    4.095938    0.328613    0.266878
    3.400000    3.508027    0.399070    0.344846
    3.500000    2.675095    0.402533    0.422009
    3.600000    2.574256    0.521253    0.514052
    3.700000    2.284421    0.692545    0.639539
    3.800000    2.316969    0.904136    0.897419
    3.900000    2.211023    1.104669    1.269970
    4.000000    2.410276    1.404566    1.714279
    4.100000    3.099215    1.486621    1.896355
    4.200000    3.178987    1.300803    2.388287
    4.300000    3.017076    1.276368    2.616680
    4.400000    2.761931    1.336041    2.274421
    4.500000    2.948806    1.631583    2.127770
    4.600000    3.159326    1.826991    1.928118
    4.700000    2.890274    1.763976    1.775069
    4.800000    3.054744    1.847047    1.649024
    4.900000    3.192118    2.078156    1.676790
    5.000000    2.895188    2.142761    1.702251
    5.100000    2.723270    2.431137    1.704690
    5.200000    2.702309    2.764907    1.777757
    5.300000    2.795723    3.076245    2.095342
    5.400000    2.672843    3.071010    2.308783
    5.500000    2.385690    3.180340    2.363639
    5.600000    2.174680    3.473316    2.493036
    5.700000    2.013326    3.288028    2.611151
    5.800000    1.801151    2.912799    2.591651
    5.900000    1.654167    2.558258    2.724627
    6.000000    1.594020    2.800495    3.114352
    6.100000    1.561944    2.868310    3.230578
    6.200000    1.590275    2.419272    3.104919
    6.300000    1.516177    2.267576    3.192520
    6.400000    1.480837    2.388312    3.329741
```

### The onset and the weight

VASP's data file has the same curves more finely. Averaged over the three directions, over steps of 0.02 eV, and over each pair of arrangements, they are:

```
E (eV), at rest, pattern 1, pattern 2
1.98 0.0000 0.0001 0.0001
2.00 0.0000 0.0004 0.0002
2.02 0.0000 0.0009 0.0004
2.04 0.0000 0.0021 0.0009
2.06 0.0000 0.0043 0.0019
2.08 0.0000 0.0081 0.0038
2.10 0.0000 0.0143 0.0073
2.12 0.0000 0.0235 0.0127
2.14 0.0000 0.0358 0.0208
2.16 0.0000 0.0506 0.0318
2.18 0.0000 0.0665 0.0455
2.20 0.0001 0.0816 0.0615
2.22 0.0002 0.0940 0.0791
2.24 0.0005 0.1029 0.0979
2.26 0.0014 0.1090 0.1180
2.28 0.0035 0.1154 0.1401
2.30 0.0079 0.1266 0.1651
2.32 0.0164 0.1476 0.1928
2.34 0.0317 0.1822 0.2222
2.36 0.0567 0.2310 0.2505
2.38 0.0939 0.2902 0.2751
2.40 0.1444 0.3516 0.2946
2.42 0.2060 0.4046 0.3101
2.44 0.2726 0.4390 0.3257
2.46 0.3347 0.4483 0.3470
2.48 0.3814 0.4325 0.3794
2.50 0.4036 0.3983 0.4259
2.52 0.3971 0.3577 0.4852
2.54 0.3639 0.3246 0.5523
2.56 0.3118 0.3110 0.6184
2.58 0.2521 0.3245 0.6738
2.60 0.1954 0.3664 0.7091
2.62 0.1499 0.4320 0.7179
2.64 0.1195 0.5121 0.6977
2.66 0.1047 0.5954 0.6508
2.68 0.1040 0.6721 0.5837
2.70 0.1150 0.7357 0.5061
2.72 0.1356 0.7833 0.4292
2.74 0.1641 0.8149 0.3633
2.76 0.1997 0.8315 0.3165
2.78 0.2429 0.8343 0.2936
2.80 0.2975 0.8244 0.2960
2.82 0.3703 0.8041 0.3232
2.84 0.4711 0.7772 0.3733
2.86 0.6085 0.7484 0.4446
2.88 0.7858 0.7219 0.5357
2.90 0.9958 0.7009 0.6452
2.92 1.2194 0.6864 0.7702
2.94 1.4288 0.6792 0.9053
2.96 1.5946 0.6800 1.0416
2.98 1.6949 0.6902 1.1672
3.00 1.7217 0.7120 1.2695
3.02 1.6826 0.7476 1.3381
3.04 1.5972 0.7981 1.3678
3.06 1.4885 0.8630 1.3603
3.08 1.3748 0.9387 1.3233
3.10 1.2651 1.0180 1.2686
3.12 1.1598 1.0916 1.2097
3.14 1.0549 1.1499 1.1589
3.16 0.9490 1.1864 1.1264
3.18 0.8471 1.2004 1.1190
3.20 0.7601 1.1971 1.1401
3.22 0.7012 1.1861 1.1891
3.24 0.6801 1.1780 1.2612
3.26 0.6993 1.1810 1.3476
3.28 0.7520 1.1987 1.4367
3.30 0.8250 1.2303 1.5150
3.32 0.9030 1.2712 1.5704
3.34 0.9744 1.3152 1.5945
3.36 1.0356 1.3562 1.5847
3.38 1.0923 1.3893 1.5447
3.40 1.1554 1.4118 1.4837
3.42 1.2352 1.4236 1.4139
3.44 1.3339 1.4272 1.3478
3.46 1.4421 1.4271 1.2952
3.48 1.5405 1.4283 1.2622
3.50 1.6073 1.4350 1.2502
3.52 1.6260 1.4489 1.2564
3.54 1.5918 1.4688 1.2753
3.56 1.5134 1.4913 1.3001
3.58 1.4093 1.5123 1.3250
3.60 1.3016 1.5286 1.3465
3.62 1.2092 1.5389 1.3634
3.64 1.1434 1.5439 1.3766
3.66 1.1069 1.5460 1.3878
3.68 1.0963 1.5478 1.3985
3.70 1.1052 1.5519 1.4092
3.72 1.1272 1.5603 1.4193
3.74 1.1574 1.5745 1.4280
3.76 1.1924 1.5950 1.4351
3.78 1.2300 1.6219 1.4420
3.80 1.2688 1.6546 1.4513
3.82 1.3088 1.6923 1.4663
3.84 1.3520 1.7340 1.4906
3.86 1.4033 1.7789 1.5266
3.88 1.4688 1.8261 1.5755
3.90 1.5539 1.8742 1.6370
3.92 1.6599 1.9212 1.7098
3.94 1.7820 1.9640 1.7910
3.96 1.9093 1.9993 1.8762
3.98 2.0278 2.0237 1.9599
4.00 2.1237 2.0359 2.0361
4.02 2.1866 2.0365 2.0991
4.04 2.2106 2.0292 2.1448
4.06 2.1952 2.0191 2.1720
4.08 2.1453 2.0118 2.1819
4.10 2.0712 2.0115 2.1783
4.12 1.9884 2.0193 2.1665
4.14 1.9158 2.0340 2.1524
4.16 1.8713 2.0529 2.1412
4.18 1.8667 2.0736 2.1364
4.20 1.9039 2.0952 2.1396
4.22 1.9748 2.1176 2.1497
4.24 2.0635 2.1415 2.1641
4.26 2.1528 2.1665 2.1786
4.28 2.2286 2.1918 2.1890
4.30 2.2829 2.2153 2.1918
4.32 2.3134 2.2355 2.1853
4.34 2.3212 2.2512 2.1694
4.36 2.3081 2.2620 2.1465
4.38 2.2753 2.2679 2.1199
4.40 2.2243 2.2690 2.0942
4.42 2.1577 2.2653 2.0735
4.44 2.0804 2.2572 2.0610
4.46 2.0010 2.2449 2.0581
4.48 1.9312 2.2293 2.0645
4.50 1.8846 2.2111 2.0776
4.52 1.8736 2.1910 2.0941
4.54 1.9050 2.1699 2.1104
4.56 1.9772 2.1490 2.1235
4.58 2.0792 2.1296 2.1319
4.60 2.1926 2.1124 2.1353
4.62 2.2970 2.0971 2.1344
4.64 2.3754 2.0827 2.1302
4.66 2.4188 2.0679 2.1239
4.68 2.4264 2.0524 2.1168
4.70 2.4045 2.0374 2.1102
4.72 2.3633 2.0259 2.1058
4.74 2.3136 2.0215 2.1053
4.76 2.2649 2.0270 2.1100
4.78 2.2239 2.0430 2.1203
4.80 2.1930 2.0675 2.1354
4.82 2.1704 2.0965 2.1529
4.84 2.1508 2.1251 2.1695
4.86 2.1271 2.1494 2.1817
4.88 2.0931 2.1673 2.1874
4.90 2.0459 2.1788 2.1866
4.92 1.9870 2.1856 2.1816
4.94 1.9209 2.1899 2.1762
4.96 1.8534 2.1937 2.1743
4.98 1.7902 2.1982 2.1788
5.00 1.7355 2.2037 2.1903
5.02 1.6925 2.2102 2.2079
5.04 1.6638 2.2174 2.2301
5.06 1.6529 2.2249 2.2551
5.08 1.6638 2.2323 2.2820
5.10 1.7009 2.2394 2.3100
5.12 1.7664 2.2460 2.3385
5.14 1.8585 2.2520 2.3667
5.16 1.9694 2.2582 2.3940
5.18 2.0856 2.2655 2.4202
5.20 2.1919 2.2755 2.4464
5.22 2.2759 2.2897 2.4748
5.24 2.3323 2.3085 2.5075
5.26 2.3645 2.3310 2.5458
5.28 2.3815 2.3547 2.5889
5.30 2.3940 2.3760 2.6333
5.32 2.4103 2.3916 2.6741
5.34 2.4349 2.3995 2.7060
5.36 2.4695 2.4001 2.7250
5.38 2.5151 2.3957 2.7293
5.40 2.5736 2.3905 2.7198
5.42 2.6466 2.3881 2.6994
5.44 2.7337 2.3917 2.6722
5.46 2.8298 2.4026 2.6425
5.48 2.9243 2.4207 2.6142
5.50 3.0033 2.4455 2.5900
5.52 3.0536 2.4758 2.5712
5.54 3.0671 2.5105 2.5580
5.56 3.0448 2.5482 2.5495
5.58 2.9965 2.5870 2.5443
5.60 2.9379 2.6243 2.5407
5.62 2.8854 2.6573 2.5368
5.64 2.8519 2.6835 2.5311
5.66 2.8433 2.7013 2.5221
5.68 2.8580 2.7107 2.5085
5.70 2.8881 2.7127 2.4892
5.72 2.9226 2.7094 2.4635
5.74 2.9497 2.7030 2.4312
5.76 2.9594 2.6954 2.3931
5.78 2.9459 2.6877 2.3516
5.80 2.9077 2.6806 2.3102
5.82 2.8483 2.6743 2.2727
5.84 2.7746 2.6689 2.2434
5.86 2.6961 2.6637 2.2253
5.88 2.6224 2.6579 2.2200
5.90 2.5614 2.6497 2.2273
5.92 2.5178 2.6375 2.2456
5.94 2.4920 2.6204 2.2722
5.96 2.4808 2.5983 2.3035
5.98 2.4789 2.5729 2.3359
6.00 2.4808 2.5463 2.3658
6.02 2.4826 2.5207 2.3899
6.04 2.4821 2.4977 2.4056
6.06 2.4777 2.4770 2.4113
6.08 2.4678 2.4576 2.4064
6.10 2.4501 2.4376 2.3917
6.12 2.4228 2.4156 2.3689
6.14 2.3861 2.3914 2.3406
6.16 2.3427 2.3658 2.3101
6.18 2.2979 2.3406 2.2807
6.20 2.2584 2.3178 2.2560
6.22 2.2293 2.2990 2.2390
6.24 2.2131 2.2848 2.2317
6.26 2.2084 2.2742 2.2345
6.28 2.2111 2.2653 2.2461
6.30 2.2153 2.2560 2.2637
6.32 2.2162 2.2446 2.2835
6.34 2.2114 2.2306 2.3020
6.36 2.2023 2.2149 2.3161
6.38 2.1929 2.1989 2.3245
6.40 2.1879 2.1847 2.3270
6.42 2.1903 2.1739 2.3247
6.44 2.1991 2.1672 2.3195
6.46 2.2093 2.1651 2.3135
```

Each is summed from zero, a row standing for 0.01 eV on either side, and the table gives the photon energy by which the area reaches each value. Areas are used since the mesh leaves spikes in the curve itself.

| Area under ε₂ from zero (eV) | Reached at rest by (eV) | At 300 K, pattern 1 (eV) | At 300 K, pattern 2 (eV) | Shift (meV) |
| --- | --- | --- | --- | --- |
| 0.01 | 2.424 | 2.253 | 2.273 | −161 ± 10 |
| 0.03 | 2.487 | 2.377 | 2.373 | −112 ± 2 |
| 0.1 | 2.803 | 2.560 | 2.555 | −245 ± 2 |
| 0.3 | 2.998 | 2.864 | 2.935 | −99 ± 36 |
| 1 | 3.586 | 3.508 | 3.467 | −98 ± 20 |
| 3 | 4.674 | 4.548 | 4.569 | −116 ± 10 |

The area in each window, in eV, shows how the motion changes the absorption there.

| Window (eV) | At rest | At 300 K |
| --- | --- | --- |
| 2.0 to 2.5 | 0.0351 | 0.0756 ± 0.0036 |
| 2.5 to 3.0 | 0.2677 | 0.3071 ± 0.0082 |
| 3.0 to 3.5 | 0.5643 | 0.6321 ± 0.0383 |
| 3.5 to 4.0 | 0.7082 | 0.7902 ± 0.0444 |
| 4.0 to 4.5 | 1.0535 | 1.0704 ± 0.0021 |
| 4.5 to 5.0 | 1.0651 | 1.0648 ± 0.0054 |
| 5.0 to 5.5 | 1.1180 | 1.2056 ± 0.0459 |
| 5.5 to 6.0 | 1.4065 | 1.2605 ± 0.0580 |

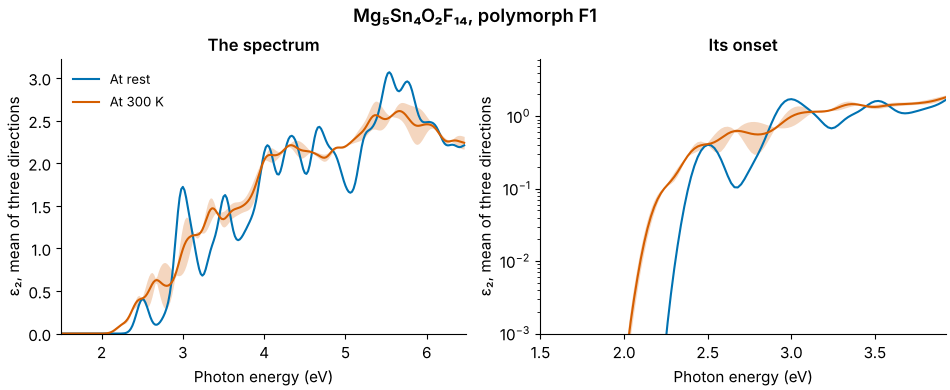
The imaginary part of the permittivity in a supercell of 150 atoms, at rest and displaced as at 300 K, on a linear and a logarithmic scale. The shading spans the two pairs of arrangements. Both curves have the same Gaussian smearing of 0.1 eV.

### Limits

The mesh's least gap at rest is 2.49 eV, against 2.41 eV at the wave vectors where the gap's shift is followed. A mesh this coarse can leave false peaks in either curve, and no finer one was tried.

The smallest areas can follow the smearing's tail and each arrangement's outermost levels, whose least gaps on the mesh are 2.19, 2.43, 2.24 and 2.35 eV. Those depend on the supercell's size, so these shifts aren't the gap's.

Electrons and holes don't interact, the gap is that of r²SCAN+rVV10, and spin–orbit coupling, thermal expansion and polar waves longer than the supercell are left out.

The bars are half the difference between two pairs of arrangements, and at least one in the last digit. They cover sampling alone, and two pairs can agree by chance.

The displacements are those of PET-MAD's harmonic phonons, and DFT's restoring work on them is 1.06 times the harmonic one.

### Wall time and hardware

VASP, r²SCAN+rVV10, self-consistent density and optical spectrum of a supercell of 150 atoms: a median of 120 min of wall time each (91 to 206 over 5 runs, to the nearest minute), on 60 virtual x86-64 CPUs of shared hosts, with one rank on each or on every other one
